# Piezoelectricity, polarisation and second harmonics: Ca2Mn2Al6Fe5HgO20, polymorph F1

The nominal charges in Ca2Mn2Al6Fe5HgO20 are Ca +2, Mn +3, Al +3, Fe +2, Hg +2 and O -2.

Polymorph F1 of Ca2Mn2Al6Fe5HgO20 has several orderings, and each that is calculated stands for those nearest to it. At 300 K, ordering F1-2 (P1) stands for 95% of the polymorph. Orderings that stand for the other 5% weren't taken further.

## Strained cells

The point group 1 has no inversion centre, so a strain can polarise the crystal. The relaxed cell was strained in each of the six ways, in both senses, with the atoms held at their fractional places. Each cell gave its polarisation as a Berry phase, its stress and its forces, in r²SCAN+rVV10 with a Hubbard U of 4.05 eV on Fe and 3.64 eV on Mn in our DFT code, on a mesh of 7×7×3 k-points. Shears are engineering strains, and a positive stress is a tension. The phases are along the cell's three vectors, in cycles, and only their changes mean anything. For each cell our DFT code printed the axis, the mesh, and the electronic, ionic and total phases, and returned the stress in GPa, as xx, yy, zz, yz, xz and xy, and the forces in eV/Å:

```
strain xx +1%
b1 7×7×3 0.40645591 143.26082965 143.66728556
b2 7×7×3 0.20581406 168.79544459 169.00125866
b3 7×7×3 0.19928576 139.46272507 139.66201084
stress 3.1463 1.0361 0.8675 0.1236 0.0237 -0.0122
O1 -0.08227 0.04721 -0.01938
O2 -0.00430 0.00834 -0.06337
O3 -0.09894 -0.05663 0.00336
O4 0.04178 -0.05129 -0.00771
O5 -0.00132 0.05428 -0.06115
O6 -0.00239 0.01483 -0.04731
O7 0.00209 -0.02825 0.01039
O8 0.02259 -0.00780 0.02113
O9 0.01443 -0.02272 0.07179
O10 -0.08279 0.02511 0.00010
O11 0.07970 0.05000 -0.02141
O12 0.06276 -0.00678 -0.00591
O13 -0.00178 -0.00337 -0.00378
O14 0.03828 0.08418 0.05771
O15 -0.00154 0.05154 -0.09772
O16 -0.06211 -0.00581 -0.00877
O17 0.00215 -0.01759 0.04743
O18 -0.06184 0.06160 0.05441
O19 0.00542 -0.03655 0.07608
O20 0.08028 0.02509 -0.00625
Al1 0.01922 -0.12212 0.04850
Al2 -0.01805 -0.01373 0.00176
Al3 0.00396 -0.01247 0.01806
Al4 0.00239 -0.12886 -0.05897
Al5 0.00420 0.12745 0.05311
Al6 0.02036 -0.01223 0.00398
Ca1 0.02823 0.03698 0.01838
Ca2 0.00666 -0.00666 0.01155
Mn1 -0.00063 -0.08646 -0.06922
Mn2 -0.00204 0.10264 0.06980
Fe1 0.00237 0.00529 0.01858
Fe2 -0.01803 -0.01046 0.01671
Fe3 -0.03288 -0.05123 -0.14684
Fe4 0.01707 -0.00444 0.00114
Fe5 0.01546 -0.00214 0.01985
Hg1 0.00153 -0.00691 -0.00595

strain xx -1%
b1 7×7×3 0.40349997 143.26082965 143.66432962
b2 7×7×3 0.19720056 168.79544459 168.99264515
b3 7×7×3 0.19945137 139.46272507 139.66217644
stress -3.3008 -1.0449 -0.8834 -0.1011 -0.0302 0.0036
O1 0.08478 -0.05432 0.01779
O2 0.00379 -0.01354 0.05859
O3 0.10391 0.06458 -0.00033
O4 -0.04234 0.05781 0.00942
O5 0.00046 -0.05651 0.07371
O6 0.00158 -0.02207 0.04647
O7 -0.00134 0.02692 -0.01637
O8 -0.01665 -0.00215 -0.02467
O9 -0.01363 0.02590 -0.07189
O10 0.08519 -0.02923 0.00223
O11 -0.08141 -0.05426 0.02187
O12 -0.06523 0.01639 0.00863
O13 0.00501 -0.00705 -0.00183
O14 -0.03406 -0.08721 -0.06432
O15 0.00273 -0.05909 0.10565
O16 0.06302 0.01689 0.01076
O17 -0.00147 0.01863 -0.04685
O18 0.05820 -0.06481 -0.05455
O19 -0.00509 0.04557 -0.08129
O20 -0.08074 -0.03091 0.00865
Al1 -0.02824 0.13047 -0.04852
Al2 0.01879 0.01108 -0.00216
Al3 -0.00498 0.00891 -0.02645
Al4 0.00065 0.14719 0.07144
Al5 -0.00635 -0.14211 -0.06199
Al6 -0.01824 0.01081 -0.00252
Ca1 -0.02821 -0.03147 -0.02187
Ca2 -0.01270 0.00672 -0.00663
Mn1 -0.00022 0.09664 0.07205
Mn2 0.00214 -0.11239 -0.07678
Fe1 -0.00480 -0.00019 -0.01593
Fe2 0.01700 0.01237 -0.02250
Fe3 0.03499 0.05424 0.16001
Fe4 -0.01985 0.00402 -0.00245
Fe5 -0.01561 0.00158 -0.02464
Hg1 -0.00107 0.01059 0.00729

strain yy +1%
b1 7×7×3 0.40574435 143.26082965 143.66657400
b2 7×7×3 0.20238409 168.79544459 168.99782868
b3 7×7×3 0.19840101 139.46272507 139.66112608
stress 1.0304 3.0365 0.9164 -0.1218 -0.0119 -0.0184
O1 -0.02451 0.02725 -0.02457
O2 -0.00064 -0.03690 -0.07698
O3 -0.00567 -0.01894 0.03752
O4 -0.00149 0.02048 0.05031
O5 -0.00454 0.05840 0.01948
O6 -0.00213 -0.04943 0.02513
O7 0.00166 -0.07773 -0.02969
O8 0.02959 -0.17103 -0.09993
O9 0.00319 0.01016 0.08735
O10 -0.01853 -0.06748 -0.03700
O11 0.02329 0.03009 -0.02483
O12 0.01272 0.05470 0.01654
O13 -0.00728 -0.04693 0.01679
O14 0.06824 0.11121 -0.01216
O15 0.00026 -0.05176 -0.09102
O16 -0.01317 0.05817 0.01540
O17 0.00158 0.01704 0.08780
O18 -0.06508 0.02229 -0.01026
O19 -0.00449 0.15324 -0.00420
O20 0.01786 -0.07662 -0.04574
Al1 -0.03281 -0.00681 0.07197
Al2 -0.01445 -0.01428 -0.00456
Al3 0.00108 0.00225 -0.00322
Al4 0.00429 0.09183 -0.02930
Al5 -0.00427 -0.11422 0.08049
Al6 0.01603 -0.01337 -0.00301
Ca1 0.01625 0.05787 -0.03864
Ca2 0.00335 -0.04135 0.00608
Mn1 0.00023 0.07791 -0.07327
Mn2 -0.00236 -0.07872 0.06548
Fe1 0.00020 0.04308 -0.01188
Fe2 0.00296 -0.01292 -0.00408
Fe3 -0.00496 0.01614 -0.00223
Fe4 0.00618 0.01572 0.03010
Fe5 0.00085 0.01262 0.00897
Hg1 -0.00340 -0.00194 0.00724

strain yy -1%
b1 7×7×3 0.40423627 143.26082965 143.66506593
b2 7×7×3 0.20066963 168.79544459 168.99611422
b3 7×7×3 0.20040651 139.46272507 139.66313158
stress -1.0506 -3.1695 -0.9350 0.1099 0.0090 0.0085
O1 0.02213 -0.01982 0.02761
O2 0.00020 0.04758 0.07306
O3 0.00236 0.01231 -0.04119
O4 0.00466 -0.03171 -0.05590
O5 0.00389 -0.05285 -0.02314
O6 0.00150 0.06364 -0.03681
O7 -0.00104 0.06942 0.03768
O8 -0.02771 0.16725 0.10404
O9 -0.00212 -0.01651 -0.08758
O10 0.01884 0.07428 0.04682
O11 -0.01991 -0.01969 0.02986
O12 -0.01355 -0.05561 -0.02177
O13 0.01072 0.03207 -0.02280
O14 -0.06744 -0.11245 0.01067
O15 0.00102 0.06005 0.09878
O16 0.01236 -0.05795 -0.02136
O17 -0.00095 -0.02925 -0.08959
O18 0.06282 -0.01680 0.01378
O19 0.00484 -0.17144 0.01177
O20 -0.01639 0.08232 0.05598
Al1 0.03265 0.00274 -0.07612
Al2 0.01557 0.00964 0.00386
Al3 -0.00209 -0.00682 -0.00363
Al4 -0.00165 -0.10613 0.04402
Al5 0.00480 0.13712 -0.08929
Al6 -0.01435 0.00996 0.00410
Ca1 -0.01573 -0.05541 0.03873
Ca2 -0.00907 0.04897 -0.00060
Mn1 -0.00125 -0.09120 0.07643
Mn2 0.00272 0.09440 -0.07324
Fe1 -0.00247 -0.04367 0.01719
Fe2 -0.00590 0.01779 0.00146
Fe3 0.00304 -0.01891 0.00182
Fe4 -0.00694 -0.01825 -0.03599
Fe5 0.00042 -0.01141 -0.01196
Hg1 0.00404 0.00635 -0.00666

strain zz +1%
b1 7×7×3 0.40427732 143.26082965 143.66510697
b2 7×7×3 0.19840974 168.79544459 168.99385433
b3 7×7×3 0.20182090 139.46272507 139.66454597
stress 0.8664 0.9175 3.3822 0.0261 0.0138 -0.0261
O1 0.01259 0.01000 -0.06861
O2 -0.00016 -0.02029 -0.17617
O3 0.01876 0.01236 0.04745
O4 -0.01283 0.00262 -0.01840
O5 -0.00961 0.03309 -0.04115
O6 -0.00223 -0.01189 -0.00463
O7 0.00056 -0.02488 0.03542
O8 0.05701 -0.09619 0.20872
O9 0.01667 -0.02379 -0.01060
O10 -0.03312 -0.00677 -0.03872
O11 -0.01271 0.01317 -0.06920
O12 0.03248 0.01655 0.01927
O13 -0.01928 -0.14597 -0.03149
O14 -0.05758 0.02328 0.06032
O15 0.00416 -0.00163 -0.04681
O16 -0.03317 0.01848 0.01518
O17 0.00015 0.00553 0.02475
O18 0.03507 0.01729 0.06472
O19 -0.00025 -0.01870 0.06078
O20 0.03078 -0.01762 -0.04432
Al1 -0.00228 0.16415 -0.11543
Al2 -0.00403 -0.01234 -0.02303
Al3 -0.00020 -0.00816 0.03380
Al4 0.00106 0.06967 0.16916
Al5 -0.06810 0.00873 -0.18694
Al6 0.00575 -0.01192 -0.02123
Ca1 0.01559 0.01616 0.04648
Ca2 0.00880 -0.01423 -0.06675
Mn1 0.00204 -0.00758 0.14018
Mn2 -0.00164 0.00244 -0.09978
Fe1 -0.00050 0.01758 -0.02694
Fe2 0.01058 -0.00011 0.03733
Fe3 0.00581 -0.02945 0.07234
Fe4 0.00727 -0.00995 0.03652
Fe5 -0.01255 0.01071 0.03950
Hg1 0.00513 0.01966 -0.02164

strain zz -1%
b1 7×7×3 0.40574990 143.26082965 143.66657955
b2 7×7×3 0.20466898 168.79544459 169.00011357
b3 7×7×3 0.19689539 139.46272507 139.65962046
stress -0.8844 -0.9336 -3.5247 -0.0214 -0.0214 0.0184
O1 -0.01724 -0.00745 0.07005
O2 -0.00034 0.02128 0.16438
O3 -0.02466 -0.01476 -0.04882
O4 0.01782 -0.00551 0.02273
O5 0.00887 -0.03655 0.04774
O6 0.00143 0.00831 -0.00459
O7 0.00021 0.02567 -0.03864
O8 -0.06326 0.09466 -0.23681
O9 -0.01717 0.02545 0.03357
O10 0.03598 0.00954 0.04509
O11 0.01820 -0.00775 0.07265
O12 -0.03589 -0.01370 -0.02192
O13 0.02510 0.15552 0.03542
O14 0.06799 -0.02052 -0.06314
O15 -0.00323 0.00056 0.03252
O16 0.03503 -0.01431 -0.01829
O17 0.00075 -0.00966 -0.00283
O18 -0.04196 -0.01354 -0.06112
O19 -0.00004 0.02580 -0.06207
O20 -0.03182 0.01874 0.05045
Al1 -0.00291 -0.18464 0.13355
Al2 0.00578 0.00915 0.02424
Al3 -0.00108 0.00362 -0.04115
Al4 0.00182 -0.07392 -0.19066
Al5 0.07732 -0.01127 0.21692
Al6 -0.00468 0.01015 0.02426
Ca1 -0.01460 -0.00897 -0.05142
Ca2 -0.01540 0.01421 0.07697
Mn1 -0.00297 0.00977 -0.16574
Mn2 0.00214 -0.00214 0.11830
Fe1 -0.00171 -0.01664 0.03402
Fe2 -0.01407 -0.00061 -0.04288
Fe3 -0.00776 0.02908 -0.09202
Fe4 -0.00735 0.01251 -0.04076
Fe5 0.01518 -0.01205 -0.04536
Hg1 -0.00542 -0.02004 0.02542

strain yz +2%
b1 7×7×3 0.40292715 143.26082965 143.66375680
b2 7×7×3 0.19588157 168.79544459 168.99132616
b3 7×7×3 0.19605898 139.46272507 139.65878405
stress 0.2168 -0.2743 -0.0067 1.8980 -0.0553 -0.0202
O1 -0.06325 -0.05246 0.02808
O2 0.00163 -0.19687 -0.02556
O3 -0.07578 0.06611 0.00501
O4 0.12189 0.08207 -0.01266
O5 -0.00153 0.06628 0.08965
O6 0.00078 0.04651 -0.02953
O7 -0.00133 -0.04267 -0.09754
O8 0.01772 -0.17160 -0.27331
O9 -0.00339 0.11739 -0.05190
O10 0.08197 -0.06358 -0.00617
O11 0.06374 -0.05327 0.03177
O12 -0.07094 0.02741 0.07266
O13 0.01231 0.04608 -0.38711
O14 -0.03954 0.00925 0.06841
O15 0.01403 -0.16860 0.01820
O16 0.07451 0.02565 0.07487
O17 -0.00041 0.18724 -0.00282
O18 0.05058 0.00246 0.04153
O19 0.00623 -0.03701 0.01871
O20 -0.08539 -0.07184 -0.02691
Al1 -0.08954 0.10923 0.40217
Al2 -0.01224 -0.00020 -0.02610
Al3 -0.00682 0.03030 -0.03795
Al4 0.00178 -0.09456 0.16891
Al5 -0.00068 0.17975 0.03592
Al6 0.01218 0.00176 -0.02536
Ca1 -0.02906 -0.08759 -0.02164
Ca2 0.01125 -0.03444 0.00249
Mn1 -0.00403 -0.14558 -0.02777
Mn2 -0.00197 0.13978 -0.01035
Fe1 -0.00320 -0.00861 0.01749
Fe2 0.04193 -0.01910 -0.01985
Fe3 0.02182 -0.00583 -0.02285
Fe4 -0.01125 0.07560 -0.02478
Fe5 -0.03563 0.00555 0.00162
Hg1 0.00164 0.03539 0.05268

strain yz -2%
b1 7×7×3 0.40709730 143.26082965 143.66792695
b2 7×7×3 0.20723340 168.79544459 169.00267799
b3 7×7×3 0.20267244 139.46272507 139.66539751
stress -0.2330 0.1871 -0.1015 -1.9089 0.0542 0.0127
O1 0.05782 0.06047 -0.01845
O2 -0.00200 0.20059 0.03007
O3 0.06902 -0.07411 -0.01559
O4 -0.11701 -0.09270 0.00252
O5 0.00120 -0.07117 -0.09036
O6 -0.00145 -0.05170 0.02247
O7 0.00204 0.04851 0.09973
O8 -0.02056 0.18684 0.28570
O9 0.00346 -0.12369 0.04286
O10 -0.07991 0.07178 0.02210
O11 -0.05722 0.06387 -0.02010
O12 0.06824 -0.02986 -0.08255
O13 -0.00715 -0.04162 0.37193
O14 0.04565 -0.00389 -0.07029
O15 -0.01277 0.17410 -0.00102
O16 -0.07354 -0.02674 -0.08528
O17 0.00096 -0.19248 -0.01020
O18 -0.05250 0.00644 -0.03728
O19 -0.00555 0.04115 -0.02126
O20 0.08497 0.08044 0.04262
Al1 0.08859 -0.14104 -0.39905
Al2 0.01423 -0.00215 0.02901
Al3 0.00570 -0.03597 0.02996
Al4 0.00076 0.08584 -0.16782
Al5 0.00375 -0.17364 -0.03966
Al6 -0.01143 -0.00277 0.03004
Ca1 0.02954 0.08151 0.01835
Ca2 -0.01757 0.03669 0.01132
Mn1 0.00322 0.14059 0.02687
Mn2 0.00230 -0.13306 0.00661
Fe1 0.00095 0.00847 -0.00552
Fe2 -0.04417 0.01926 0.01311
Fe3 -0.02493 0.00421 0.02294
Fe4 0.01009 -0.07240 0.01555
Fe5 0.03661 -0.00797 -0.00791
Hg1 -0.00134 -0.03377 -0.05136

strain xz +2%
b1 7×7×3 0.40573411 143.26082965 143.66656377
b2 7×7×3 0.20208931 168.79544459 168.99753390
b3 7×7×3 0.19964165 139.46272507 139.66236672
stress 0.0072 -0.0260 -0.0103 -0.0395 1.7562 0.2075
O1 -0.05224 -0.06120 -0.00404
O2 -0.19242 -0.00174 0.00168
O3 -0.02672 -0.07265 0.00008
O4 -0.04235 0.12330 0.01774
O5 -0.11169 -0.00600 -0.00928
O6 -0.10940 -0.00067 0.00133
O7 0.05383 -0.00121 -0.00746
O8 0.04647 0.01994 0.16783
O9 0.10514 0.00188 0.02854
O10 0.02700 0.08181 -0.07125
O11 -0.04957 0.05829 0.00649
O12 -0.01572 -0.06270 0.09143
O13 0.01964 0.00599 -0.06512
O14 0.12195 -0.04153 -0.07725
O15 -0.17954 0.00798 0.01712
O16 -0.01466 0.07344 -0.09339
O17 0.12739 -0.00070 -0.00799
O18 0.08727 0.05138 -0.00420
O19 0.12068 0.00770 -0.00011
O20 0.01089 -0.08767 0.07015
Al1 0.10853 -0.08397 -0.00059
Al2 0.01299 -0.01293 0.00427
Al3 0.05590 -0.00698 0.00072
Al4 -0.15475 0.00676 0.01189
Al5 0.15582 -0.00826 -0.16483
Al6 0.01023 0.01113 0.00403
Ca1 0.05511 -0.02549 0.02923
Ca2 -0.00026 0.00899 0.02634
Mn1 -0.14054 -0.00006 0.00458
Mn2 0.14056 -0.00472 -0.00828
Fe1 0.03961 -0.00115 0.00710
Fe2 0.04134 0.04300 0.00827
Fe3 -0.26506 0.01783 0.01474
Fe4 -0.02351 -0.00747 0.00970
Fe5 0.04343 -0.03691 -0.02655
Hg1 -0.00533 0.00460 0.01710

strain xz -2%
b1 7×7×3 0.40431415 143.26082965 143.66514380
b2 7×7×3 0.20098417 168.79544459 168.99642876
b3 7×7×3 0.19919253 139.46272507 139.66191760
stress -0.1004 0.0159 -0.0803 0.0700 -1.7620 -0.2131
O1 0.04380 0.05933 0.00940
O2 0.19215 -0.00385 0.00503
O3 0.01605 0.07422 -0.00342
O4 0.05100 -0.12066 -0.01873
O5 0.11154 -0.00064 0.02964
O6 0.10877 -0.00643 0.00769
O7 -0.05311 0.00208 -0.00723
O8 -0.04261 -0.02913 -0.17934
O9 -0.10530 0.00276 -0.03720
O10 -0.01902 -0.08399 0.07550
O11 0.05896 -0.05771 0.00116
O12 0.00653 0.06849 -0.09229
O13 -0.01825 -0.01223 0.06140
O14 -0.09902 0.04202 0.06542
O15 0.18069 -0.01653 0.00089
O16 0.02206 -0.06629 0.09206
O17 -0.12688 0.00066 -0.00517
O18 -0.10663 -0.04910 -0.00217
O19 -0.12180 0.00563 -0.01431
O20 -0.01706 0.08342 -0.06513
Al1 -0.11356 0.08280 -0.00018
Al2 -0.00886 0.01033 0.00103
Al3 -0.05728 0.00508 -0.01117
Al4 0.15764 0.00527 -0.00077
Al5 -0.15028 -0.00167 0.16617
Al6 -0.01156 -0.01241 0.00277
Ca1 -0.05305 0.03006 -0.04089
Ca2 -0.00717 -0.01341 -0.02094
Mn1 0.13995 0.00730 -0.00485
Mn2 -0.14033 -0.00062 0.00514
Fe1 -0.04229 0.00456 0.00159
Fe2 -0.04428 -0.04199 -0.01553
Fe3 0.26325 -0.01214 0.00500
Fe4 0.02227 0.00900 -0.01436
Fe5 -0.04187 0.03698 0.01926
Hg1 0.00556 -0.00120 -0.01535

strain xy +2%
b1 7×7×3 0.41319716 143.26082965 143.67402681
b2 7×7×3 0.20129019 168.79544459 168.99673478
b3 7×7×3 0.19968485 139.46272507 139.66240992
stress -0.0498 -0.0691 -0.0500 -0.0022 0.2096 2.1110
O1 0.11166 -0.12190 -0.06261
O2 0.06462 -0.00676 -0.00113
O3 -0.14794 -0.06543 -0.07835
O4 -0.14613 0.05777 0.12005
O5 0.13430 -0.00885 0.00473
O6 0.00927 -0.01007 0.00106
O7 -0.11046 0.00770 -0.00458
O8 -0.04285 0.05830 0.02441
O9 -0.05045 0.00942 -0.00512
O10 0.03759 -0.05814 0.08154
O11 0.10478 0.10641 0.05723
O12 0.01140 0.05544 -0.06806
O13 -0.06451 -0.01674 0.00670
O14 0.19949 0.17388 -0.02685
O15 0.11245 -0.00828 0.01545
O16 0.00558 -0.04854 0.07347
O17 -0.06103 0.00579 -0.00173
O18 0.16166 -0.17644 0.05028
O19 -0.01630 -0.00449 -0.00359
O20 0.04799 0.05818 -0.08486
Al1 -0.24048 -0.04646 -0.08667
Al2 -0.02003 -0.00279 -0.00586
Al3 -0.02515 0.00142 -0.01121
Al4 -0.26899 0.02314 0.01160
Al5 0.27589 -0.01689 -0.00937
Al6 -0.01621 0.00429 0.00505
Ca1 0.05748 0.03194 -0.02189
Ca2 -0.01763 0.00924 0.00944
Mn1 -0.18386 0.00821 0.00114
Mn2 0.21834 -0.01066 -0.00719
Fe1 -0.01401 0.00357 0.00305
Fe2 -0.02234 -0.00936 0.02904
Fe3 -0.09874 -0.00886 0.01732
Fe4 -0.00238 0.00737 -0.00552
Fe5 -0.00754 0.00974 -0.02634
Hg1 0.00456 -0.01118 -0.00058

strain xy -2%
b1 7×7×3 0.39695622 143.26082965 143.65778587
b2 7×7×3 0.20190437 168.79544459 168.99734897
b3 7×7×3 0.19909232 139.46272507 139.66181739
stress -0.0182 -0.0153 0.0393 0.0306 -0.2122 -2.1237
O1 -0.10260 0.11125 0.05909
O2 -0.06498 -0.00346 -0.00311
O3 0.15659 0.07341 0.08137
O4 0.14166 -0.04981 -0.11576
O5 -0.13466 -0.00037 0.00526
O6 -0.00993 -0.00387 -0.00046
O7 0.11135 0.00238 -0.00092
O8 0.04590 -0.06745 -0.02487
O9 0.04986 -0.00748 0.00329
O10 -0.04161 0.05862 -0.07879
O11 -0.11264 -0.11398 -0.05863
O12 -0.00585 -0.04974 0.07063
O13 0.06737 0.00857 -0.01183
O14 -0.21210 -0.18722 0.02609
O15 -0.11183 0.00087 -0.00606
O16 -0.01267 0.05582 -0.07132
O17 0.06147 -0.00035 0.00124
O18 -0.14453 0.17160 -0.04307
O19 0.01598 0.01586 -0.00206
O20 -0.04243 -0.05996 0.08788
Al1 0.23752 0.07053 0.08141
Al2 0.01807 0.00216 0.00462
Al3 0.02394 -0.00603 0.00264
Al4 0.27170 0.00752 0.00555
Al5 -0.27646 -0.00024 -0.00318
Al6 0.02092 -0.00378 -0.00444
Ca1 -0.06023 -0.03068 0.02291
Ca2 0.01165 -0.00997 -0.00406
Mn1 0.18359 0.00388 0.00429
Mn2 -0.21811 -0.00224 -0.00326
Fe1 0.01148 0.00003 0.00251
Fe2 0.02384 0.00821 -0.03432
Fe3 0.09671 0.01050 -0.01710
Fe4 -0.00060 -0.00407 0.00110
Fe5 0.00547 -0.01246 0.02314
Hg1 -0.00382 0.01197 0.00028
```

A change of one cycle is a polarisation of one electron's charge times that vector over the volume. For the strain zz the phases change by -0.00147, -0.00626, 0.00493 over 2%. Multiplying by the unstrained vectors, dividing by 416.71 Å³ and by the strain, and taking 1 e/Å² as 16.022 C/m² gives 0.018, -0.087, 0.133 C/m² along x, y and z. Here and below a 3×6 matrix has the polarisation along x, y and z as rows and the strains xx, yy, zz, yz, xz and xy as columns. With the atoms held, and averaged over the symmetry, the piezoelectric tensor e in C/m² is:

```
-0.015   0.008   0.018   0.008   0.005   0.093
 0.085   0.027  -0.087  -0.039   0.004  -0.005
-0.004  -0.054   0.133  -0.089   0.006   0.008
```

Real atoms don't stay put. The strain's forces on them, Λ, shift them by Φ⁻¹Λ, where Φ is the force constants, and the Born charges turn those shifts into a polarisation. The shifts, in Å for a strain of 1, are the following for one atom of each site, along x, y and z:

| Site | xx | yy | zz | yz | xz | xy |
| --- | --- | --- | --- | --- | --- | --- |
| O1 | -0.14 -0.45 -0.80 | -0.37 1.22 -1.23 | 0.01 0.19 -1.32 | -0.13 -1.68 0.35 | -2.63 -0.10 -0.89 | -0.77 0.04 -0.07 |
| O2 | 0.11 -0.55 -0.66 | 0.09 0.60 -0.57 | 0.09 -0.21 -2.15 | 0.05 -1.81 -0.16 | -3.15 0.05 0.12 | -0.32 0.14 0.07 |
| O3 | -0.55 0.26 0.91 | -0.19 -0.57 0.54 | -0.33 -0.44 1.09 | -0.33 1.81 -0.11 | 1.60 -0.14 -0.01 | 0.65 -0.09 -0.29 |
| O4 | -0.34 0.17 0.06 | 0.13 -0.04 0.46 | -0.53 -0.32 0.10 | 0.34 1.76 -0.52 | 1.42 0.26 -0.03 | 0.71 -0.37 0.51 |
| O5 | -0.01 0.24 -0.53 | -0.01 0.21 0.58 | -0.23 -0.53 0.30 | 0.05 0.47 0.31 | -0.05 0.05 -0.06 | 1.34 -0.06 0.02 |
| O6 | 0.20 -0.93 -0.72 | 0.09 1.08 0.51 | 0.17 -0.10 -0.17 | 0.10 -1.21 -0.41 | -2.99 0.15 0.06 | -0.25 0.22 0.05 |
| O7 | 0.13 -0.05 -0.15 | 0.09 -0.39 -0.90 | 0.01 -0.13 -0.64 | 0.02 -0.33 -0.29 | -1.07 0.04 0.02 | -0.79 0.07 -0.03 |
| O8 | 1.47 1.47 0.14 | -0.51 -2.52 0.56 | 0.26 0.08 1.36 | 0.19 0.67 -0.67 | 2.94 -0.07 0.08 | 0.96 0.48 0.07 |
| O9 | 0.00 0.09 0.31 | 0.09 -0.36 0.55 | -0.04 -0.86 1.01 | 0.15 2.12 -0.04 | 1.72 0.09 -0.08 | 0.38 -0.17 -0.02 |
| O10 | -0.72 0.70 0.21 | 0.27 -0.84 -0.36 | -0.13 -0.31 0.09 | 0.19 0.24 -0.17 | 0.11 0.16 -0.32 | 0.50 -0.55 0.37 |
| O11 | 0.38 -0.54 -0.81 | 0.55 1.22 -1.35 | 0.13 0.02 -1.11 | 0.16 -1.77 0.40 | -2.61 0.28 0.80 | -0.72 0.30 -0.02 |
| O12 | 0.74 -0.46 -0.41 | -0.26 0.81 0.02 | -0.08 -0.20 -0.59 | -0.10 -0.14 0.12 | -1.05 -0.13 0.19 | 0.02 0.61 -0.43 |
| O13 | -0.63 -1.19 -0.32 | -0.23 -0.59 0.03 | -0.43 -1.23 -0.27 | -0.40 -1.00 -0.45 | 0.80 -0.04 -0.13 | -2.36 0.14 -0.10 |
| O14 | -0.15 1.08 1.48 | -0.36 0.33 -0.24 | -0.79 1.51 0.82 | -0.25 0.09 1.07 | 2.28 -0.33 0.64 | 0.26 0.70 0.74 |
| O15 | 0.07 1.07 -0.16 | -0.05 -1.22 -0.01 | -0.02 -0.64 -0.24 | 0.18 -0.09 -0.11 | -0.21 0.09 0.01 | 1.26 -0.05 0.06 |
| O16 | -0.50 -0.43 -0.41 | 0.42 0.85 -0.01 | 0.15 -0.15 -0.63 | 0.17 -0.16 0.14 | -1.06 0.24 -0.12 | 0.04 -0.38 0.49 |
| O17 | 0.13 -0.85 -0.40 | 0.08 0.76 -0.08 | 0.08 -0.42 -0.02 | 0.03 0.20 -0.07 | -0.71 0.07 0.00 | -0.98 0.15 -0.01 |
| O18 | -1.26 0.51 1.53 | -0.10 -0.42 -0.04 | -0.33 1.88 2.72 | -0.40 0.21 1.02 | 2.44 -0.47 -1.62 | 0.24 -1.06 -1.43 |
| O19 | -0.09 0.94 1.21 | -0.02 0.20 0.95 | -0.33 -0.25 1.35 | 0.01 1.57 0.51 | 1.99 0.02 -0.09 | 0.78 -0.27 -0.25 |
| O20 | 0.71 0.56 0.20 | -0.15 -0.89 -0.33 | -0.06 -0.48 0.04 | -0.02 0.18 -0.27 | 0.09 -0.07 0.29 | 0.45 0.40 -0.49 |
| Al1 | -0.22 0.30 0.83 | -0.12 -0.78 -0.12 | -0.17 1.30 0.49 | -0.32 0.17 0.84 | 2.16 -0.36 -0.13 | -0.45 -0.02 -0.12 |
| Al2 | -0.03 -0.55 -0.50 | 0.07 0.77 -0.32 | 0.01 -0.17 -0.85 | 0.03 -0.88 -0.11 | -1.94 0.11 0.21 | -0.56 0.01 0.08 |
| Al3 | 0.08 0.06 -0.17 | 0.07 -0.01 -0.08 | -0.05 -0.23 -0.21 | 0.01 0.05 -0.10 | -0.42 0.02 0.07 | 0.29 0.03 0.03 |
| Al4 | 0.10 -1.27 -0.57 | 0.07 1.27 -0.62 | 0.10 0.01 0.11 | 0.01 -1.54 0.16 | -2.37 0.11 -0.11 | -1.36 0.21 -0.08 |
| Al5 | -0.14 1.08 0.56 | -0.17 -0.81 0.78 | -0.38 -0.40 0.40 | 0.01 1.59 -0.29 | 1.86 0.04 -0.07 | 1.22 -0.15 0.00 |
| Al6 | 0.31 -0.58 -0.65 | 0.11 0.77 -0.34 | 0.16 -0.23 -1.04 | 0.06 -0.90 -0.18 | -1.96 0.03 -0.02 | -0.57 0.29 0.02 |
| Ca1 | -0.55 0.65 0.93 | 0.26 0.71 0.23 | -0.35 1.11 1.29 | -0.81 -0.51 -0.42 | 2.18 -0.24 0.14 | 1.00 -0.02 0.01 |
| Ca2 | 1.42 -1.64 -0.44 | 0.10 -1.24 0.77 | 2.28 1.32 -2.60 | 0.72 -1.40 -0.41 | 0.06 0.08 0.59 | -1.21 0.19 0.41 |
| Mn1 | 0.06 -0.59 -1.03 | 0.07 0.37 -0.76 | 0.00 -0.63 0.99 | 0.12 -0.27 -0.23 | -0.54 0.06 0.06 | -0.34 -0.03 -0.01 |
| Mn2 | 0.11 0.84 0.54 | 0.05 -0.61 0.77 | 0.01 -0.26 -1.38 | 0.04 0.29 -0.13 | -0.54 0.04 0.05 | 0.90 0.07 0.08 |
| Fe1 | 0.11 -0.69 -0.44 | 0.09 0.89 -0.47 | 0.03 -0.06 -1.16 | 0.02 -0.99 0.06 | -1.87 0.04 0.10 | -0.67 0.14 0.05 |
| Fe2 | 0.03 0.47 0.19 | -0.06 -0.56 0.38 | -0.05 -0.54 0.54 | 0.16 0.89 -0.24 | 0.83 0.09 0.21 | 0.84 -0.15 0.21 |
| Fe3 | -1.18 -0.63 -0.23 | -0.04 1.27 0.18 | -0.07 -0.84 1.76 | -0.41 0.03 0.33 | 0.92 -0.12 -0.12 | -0.69 -0.35 0.03 |
| Fe4 | -0.08 0.55 0.16 | 0.03 -0.57 0.23 | -0.14 -0.60 0.20 | 0.11 1.01 -0.18 | 0.74 0.06 0.09 | 0.66 -0.09 0.01 |
| Fe5 | -0.03 0.62 0.29 | 0.06 -0.55 0.37 | -0.22 -0.49 0.83 | 0.07 0.99 0.06 | 0.89 0.04 -0.25 | 0.86 -0.09 -0.14 |
| Hg1 | 0.46 -0.26 -0.14 | -0.18 -0.37 -0.11 | 1.24 3.32 -1.08 | 0.15 0.34 0.18 | 0.15 -0.18 0.33 | -1.33 -0.29 0.17 |

They add this to e, in C/m²:

```
 0.113   0.090   0.290   0.008  -0.134  -0.078
-0.287   0.084   0.110  -0.219  -0.014  -0.007
-0.133   0.195  -0.236  -0.132   0.173   0.106
```

So the whole tensor is:

```
 0.099   0.097   0.308   0.017  -0.130   0.015
-0.202   0.111   0.023  -0.258  -0.010  -0.011
-0.137   0.141  -0.103  -0.222   0.179   0.114
```

Its largest entry has a size of 0.31 ± 0.01 C/m². Worked out again, it changes by 0.002 with every frequency raised by 0.16%, as the tests moved the first frozen mode, with its noise added in quadrature.

The same shifts lower the elastic constants by ΛᵀΦ⁻¹Λ/V, from a mean of 326.0 GPa for C₁₁, C₂₂ and C₃₃ with the atoms held to 249.2. At zero field, in GPa, they are:

```
255.5  101.6   74.1    7.0    3.6   -0.3
101.6  244.8   81.8  -12.9    0.8   -2.1
 74.1   81.8  247.3    2.2    5.5    4.0
  7.0  -12.9    2.2   42.6    0.8    2.7
  3.6    0.8    5.5    0.8   30.2    7.1
 -0.3   -2.1    4.0    2.7    7.1   64.8
```

The response to a stress is d = e C⁻¹, in pC/N:

```
 0.07  -0.04   1.33   0.35  -4.70   0.65
-0.88   0.42   0.27  -5.79  -0.14   0.07
-0.61   0.75  -0.59  -5.04   5.90   1.39
```

Over all directions, the largest longitudinal coefficient, the charge on two faces for a force across them, is 5.4 ± 0.1 pC/N, along (0.55, -0.36, -0.75). Worked out again, it changes by 0.06 with every frequency raised by 0.16%, as the tests moved the first frozen mode, with its noise added in quadrature. The strained cells' mesh, cutoff and step weren't tested, and aren't in these error bars. In Kelvin's form, which doubles the shear constants, the lowest eigenvalue of the elastic constants is 57.3 GPa.

The log of the vibrations tells of the spins and the U.

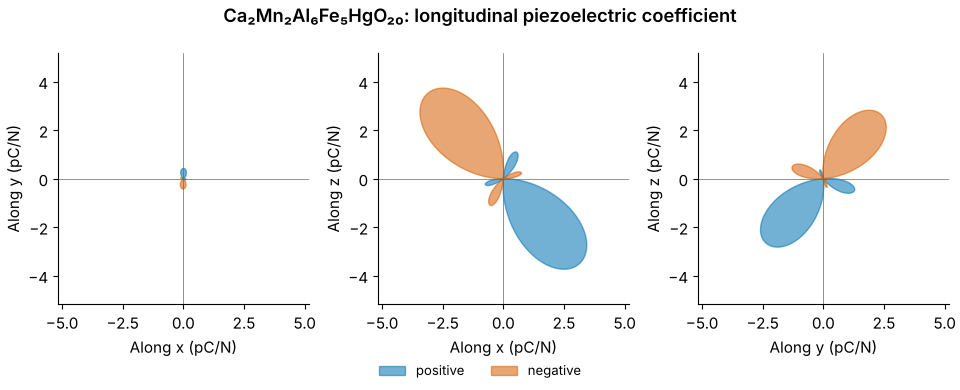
The longitudinal piezoelectric coefficient of ordering F1-2 (P1) in the three Cartesian planes. The distance from the centre is its size along that direction, and the colour its sign. A plane that looks empty has almost none.

## Polarisation

The point group 1 is polar. A polarisation has a meaning only against a non-polar reference, and the nearest centrosymmetric arrangement that was found in this cell needs an atom to move by 2.06 Å, so none is given.

## Second harmonics

The second-harmonic coefficients weren't calculated in these runs, since third-order perturbation theory was used only without spin.

These values belong to single orderings and aren't averaged. A disordered crystal that holds each ordering and its inverse equally has no net piezoelectricity, polarisation or second harmonic.

The error bars are numerical, and rounded up. They leave out the functional's own error, which is usually the larger, and all effects of temperature.

These are this log's own runs. The modes and the unstrained crystal's tensors are from those of the earlier logs, whose wall times name their builds.

```
Our DFT code, r²SCAN+rVV10+U with spin, the stress and forces of a strained cell: 36 atoms (P1 at rest), 7×7×3 k-points, 500 eV, 83 s (median of 12 runs) on one NVIDIA H100 GPU
```

## Limits

All values are at 0 K, for a single domain.
